# Electron–phonon coupling and superconductivity: TlPPo3, polymorph S2

The nominal charges in TlPPo3 are Tl +1, P +5 and Po -2.

## Electron–phonon coupling and superconductivity of TlPPo3 in polymorph S2

Structure: S2 (P1), 40 atoms

Phonons scatter a metal's electrons between states at the Fermi level, and the strength λ of that scattering sets their extra mass and whether they pair. It is λ = N Σ ⟨|∂H/∂q|²⟩/ω², summed over the modes of a supercell, where N is its density of states for one spin, q is a mode's mass-weighted amplitude, and the mean is over pairs of states at the Fermi level.

The modes are sorted by frequency into groups. A group's modes are displaced together, each by A/ω with a random sign, so that the mean square change ΔH of the Hamiltonian is A² times the group's sum, apart from cross terms that average out over patterns of signs. A is set so that no atom moves by more than 0.04 Å. VASP calculates each arrangement forward and reversed. Its Hamiltonian is rebuilt among the states at rest within 2 eV of the Fermi level, from its levels and the overlaps of the smooth orbitals, and ΔH is half the difference of the two.

Gaussians stand for the Fermi surface, and their width is their standard deviation. S is the weighted sum of |ΔH|² over pairs of different states, and P their weight. Pairs that lie too close in wave vector for the supercell to tell apart have the rest of the weight, n² − P, where n is the mesh's own density of states. They take D, the variance of the states' own shifts. So the mean square is [S + (n² − P) D]/n², or S/P where P exceeds n².

The modes are those of the learned potential PET-MAD. The same runs correct their stiffness: r is DFT's restoring work on a group, −Σ F·u over the atoms' forces and displacements, over the potential's, which is A² for each mode. A group's coupling is then λ = N × mean square/(A² r), and its frequency is the potential's times √r.

### The density of states

The electron density of the primitive cell of 40 atoms was converged on a mesh of 4×2×2, in r²SCAN+rVV10:

```
ENCUT = 500
EDIFF = 4e-06
NBANDS = 332
ISMEAR = 0
SIGMA = 0.15
METAGGA = R2SCAN
LUSE_VDW = True
BPARAM = 11.95
CPARAM = 0.0093
ISYM = -1
```

```
       N       E                     dE             d eps       ncg     rms          rms(c)
DAV:   1    -0.190387742046E+04   -0.19039E+04   -0.91014E+00  7635   0.174E+01    0.286E+00
DAV:   2    -0.190384100588E+04    0.36415E-01   -0.31209E+00  8460   0.148E+01    0.252E+00
DAV:   3    -0.190362862429E+04    0.21238E+00   -0.10041E+00  8640   0.598E+00    0.205E+00
DAV:   4    -0.190366455739E+04   -0.35933E-01   -0.19055E-01  8655   0.214E+00    0.151E+00
DAV:   5    -0.190367350146E+04   -0.89441E-02   -0.54968E-02  8865   0.152E+00    0.280E-01
DAV:   6    -0.190367091331E+04    0.25881E-02   -0.30274E-02  8670   0.103E+00    0.198E-01
DAV:   7    -0.190367066694E+04    0.24637E-03   -0.52542E-03  8460   0.435E-01    0.101E-01
DAV:   8    -0.190367075034E+04   -0.83395E-04   -0.10504E-03  8370   0.204E-01    0.705E-02
DAV:   9    -0.190367075050E+04   -0.16762E-06   -0.23661E-04  8310   0.882E-02    0.238E-02
DAV:  10    -0.190367077803E+04   -0.27527E-04   -0.53712E-05  7710   0.483E-02    0.152E-02
DAV:  11    -0.190367077783E+04    0.20071E-06   -0.62680E-06  3990   0.207E-02
   1 F= -.19036708E+04 E0= -.19035804E+04  d E =-.180683E+00
 E-fermi :   2.4786
```

With that density and the kinetic-energy density held, the levels were found again on a mesh of 8×4×3, where the electrons fill them to 2.5105 eV. That mesh gives:

| Gaussians' width (eV) | States per eV, spin and cell at the Fermi level |
| --- | --- |
| 0.05 | 6.4876 |
| 0.1 | 6.5926 |
| 0.15 | 6.5458 |
| 0.2 | 6.5366 |
| 0.3 | 6.7528 |

With Gaussians of 0.1 eV, from −1 to +1 eV about the Fermi level in steps of 0.05 eV, it is:

```
13.582 13.453 13.415 13.440 13.447 13.373 13.214 12.989 12.671 12.210 11.614 10.963 10.331 9.741 9.177 8.607 8.029 7.491 7.064 6.781 6.593 6.380 6.032 5.514 4.862 4.157 3.541 3.205 3.279 3.738 4.420 5.102 5.573 5.717 5.596 5.425 5.417 5.647 6.071 6.634 7.307
```

λ and the Sommerfeld coefficient take the density of states at 0.05 eV, 0.324 per eV and atom, the narrowest width that agrees within a tenth with the 0.306 of the carriers' calculation, which interpolates the bands and smears them as at 300 K. Their difference is taken as its error, which that choice keeps under a tenth.

### The main supercell, of 40 atoms

Its vectors are 6.48, 13.61 and 16.33 Å long. The potential's phonons, in THz, are:

```
0.26 0.29 0.31 0.37 0.45 0.46 0.48 0.50 0.52 0.56 0.57 0.59 0.63 0.65 0.69 0.72
0.73 0.77 0.82 0.83 0.84 0.87 0.89 0.94 0.97 0.98 1.00 1.03 1.05 1.08 1.10 1.13
1.15 1.15 1.16 1.19 1.21 1.23 1.25 1.27 1.31 1.32 1.32 1.33 1.35 1.38 1.42 1.45
1.48 1.51 1.52 1.55 1.58 1.61 1.66 1.67 1.69 1.72 1.74 1.75 1.77 1.78 1.82 1.83
1.84 1.88 1.89 1.91 1.97 1.98 2.00 2.03 2.04 2.11 2.15 2.17 2.21 2.22 2.33 2.37
2.41 2.42 2.48 2.56 2.60 2.61 2.64 2.69 2.75 2.77 2.93 3.00 3.04 3.06 3.18 3.33
3.89 4.11 4.62 5.41 5.59 5.71 5.75 5.83 6.08 6.11 6.49 6.93 7.09 12.51 12.67 12.77
12.86 13.12 13.34 14.07 14.29
```

| Group | Modes | From (THz) | To (THz) | Geometric mean (THz) | Share on P | Share on Tl | Share on Po |
| --- | --- | --- | --- | --- | --- | --- | --- |
| 1 | 15 | 0.26 | 0.69 | 0.47 | 0.02 | 0.40 | 0.59 |
| 2 | 30 | 0.72 | 1.35 | 1.05 | 0.01 | 0.34 | 0.65 |
| 3 | 33 | 1.38 | 2.22 | 1.78 | 0.03 | 0.20 | 0.76 |
| 4 | 21 | 2.33 | 4.62 | 2.89 | 0.21 | 0.02 | 0.76 |
| 5 | 18 | 5.41 | 14.29 | 8.58 | 0.99 | 0.00 | 0.01 |

At rest, on a 4×2×2 mesh of 8 distinct wave vectors, VASP gave the lines below. Each batch of displaced runs had its own run at rest, so n and P can differ in their last digits from those shown.

```
       N       E                     dE             d eps       ncg     rms          rms(c)
DAV:   1    -0.190410163034E+04   -0.19041E+04   -0.94794E+00  7650   0.188E+01    0.311E+00
DAV:   2    -0.190398011940E+04    0.12151E+00   -0.42972E+00  8925   0.173E+01    0.277E+00
DAV:   3    -0.190361333514E+04    0.36678E+00   -0.13126E+00  8790   0.630E+00    0.202E+00
DAV:   4    -0.190366386494E+04   -0.50530E-01   -0.25925E-01  8625   0.240E+00    0.157E+00
DAV:   5    -0.190367317121E+04   -0.93063E-02   -0.53446E-02  8760   0.158E+00    0.443E-01
DAV:   6    -0.190367111183E+04    0.20594E-02   -0.28571E-02  8925   0.102E+00    0.152E-01
DAV:   7    -0.190367064205E+04    0.46978E-03   -0.65617E-03  8610   0.534E-01    0.109E-01
DAV:   8    -0.190367073741E+04   -0.95360E-04   -0.13174E-03  8340   0.223E-01    0.614E-02
DAV:   9    -0.190367075040E+04   -0.12996E-04   -0.39692E-04  8205   0.117E-01    0.243E-02
DAV:  10    -0.190367077457E+04   -0.24171E-04   -0.72911E-05  7935   0.610E-02    0.152E-02
DAV:  11    -0.190367077567E+04   -0.11023E-05   -0.13739E-05  5160   0.268E-02
   1 F= -.19036708E+04 E0= -.19035804E+04  d E =-.180683E+00
 E-fermi :   2.4786
```

The root mean square force is 0.103 eV/Å. The levels within 0.45 eV of the Fermi level, measured from it, are:

```
(0.125, −0.25, −0.25): −0.410 −0.346 −0.163 0.103
(0.125, −0.25, 0.25): −0.413 −0.361 −0.271 0.024
(0.125, 0.25, −0.25): −0.373 −0.246 −0.128 0.069
(0.125, 0.25, 0.25): −0.338 −0.264 0.028
(0.375, −0.25, −0.25): −0.360 −0.345 −0.266 −0.205 −0.034 −0.008 0.032 0.113 0.256
(0.375, −0.25, 0.25): −0.345 −0.274 −0.269 −0.161 0.003 0.035 0.160 0.290
(0.375, 0.25, −0.25): −0.448 −0.361 −0.272 −0.213 −0.084 0.023 0.059 0.177
(0.375, 0.25, 0.25): −0.412 −0.366 −0.294 −0.261 −0.097 −0.029 0.060 0.072 0.403
```

With Gaussians of 0.15 eV this mesh has n = 7.4138 states per eV and spin, and its pairs of different states have the weight P = 52.7056 per eV².

As an example of the elements, these are the sizes in meV of pattern 1's ΔH among the levels nearest the Fermi level at (0.375, −0.25, −0.25), which lie at −0.205, −0.034, −0.008, 0.032, 0.113 and 0.256 eV:

```
Group 1
   1.70    2.92    1.65    0.46    1.31    0.53
   2.92    1.30    0.97    0.27    0.66    1.05
   1.65    0.97    0.85    1.09    2.02    1.11
   0.46    0.27    1.09    0.70    0.81    0.65
   1.31    0.66    2.02    0.81    1.05    0.88
   0.53    1.05    1.11    0.65    0.88    0.05
Group 2
   4.97    0.98    4.54    2.76    3.70    3.47
   0.98    4.51    3.69    0.23    1.16    6.03
   4.54    3.69    2.45    3.16    1.50    1.53
   2.76    0.23    3.16    0.37    3.73    0.62
   3.70    1.16    1.50    3.73    3.50    4.63
   3.47    6.03    1.53    0.62    4.63    1.85
Group 3
   5.34    7.64    7.54    1.01    9.80    0.90
   7.64    7.68    0.72    2.16    1.38    2.72
   7.54    0.72    1.02    2.76    5.48   13.21
   1.01    2.16    2.76    6.33    2.36    3.67
   9.80    1.38    5.48    2.36   17.36    0.79
   0.90    2.72   13.21    3.67    0.79   10.31
Group 4
   4.70    3.80    3.63    0.88    0.59    3.06
   3.80    2.69    1.12    1.12    4.71    4.80
   3.63    1.12   12.96    2.68    1.39    2.30
   0.88    1.12    2.68    8.91    2.15    9.40
   0.59    4.71    1.39    2.15    8.86    3.09
   3.06    4.80    2.30    9.40    3.09    2.95
Group 5
   1.80    1.36    0.95    1.46    1.26    2.08
   1.36    5.31    4.27    4.48    3.23    6.17
   0.95    4.27    4.65    4.27    0.33    3.15
   1.46    4.48    4.27    2.40    1.54    3.87
   1.26    3.23    0.33    1.54   12.50    2.09
   2.08    6.17    3.15    3.87    2.09    3.39
```

Pattern 1. VASP's last line for each group, forward and then reversed:

```
   1 F= -.19036705E+04 E0= -.19035804E+04  d E =-.180271E+00
   1 F= -.19036698E+04 E0= -.19035793E+04  d E =-.181086E+00
   1 F= -.19036737E+04 E0= -.19035839E+04  d E =-.179591E+00
   1 F= -.19036494E+04 E0= -.19035583E+04  d E =-.182226E+00
   1 F= -.19036643E+04 E0= -.19035757E+04  d E =-.177220E+00
   1 F= -.19036371E+04 E0= -.19035447E+04  d E =-.184629E+00
   1 F= -.19036366E+04 E0= -.19035457E+04  d E =-.181819E+00
   1 F= -.19036576E+04 E0= -.19035679E+04  d E =-.179326E+00
   1 F= -.19036405E+04 E0= -.19035494E+04  d E =-.182307E+00
   1 F= -.19036512E+04 E0= -.19035618E+04  d E =-.178721E+00
```

| Group | A² (meV) | DFT's work (meV) | S (meV²/eV²) | D (meV²) | Mean square (meV²) | Its λ |
| --- | --- | --- | --- | --- | --- | --- |
| 1 | 0.0772 | 0.95 | 126.194 | 1.337 | 2.351 | 0.1642 |
| 2 | 0.6692 | 17.97 | 572.318 | 10.899 | 10.860 | 0.1088 |
| 3 | 1.3289 | 39.63 | 912.667 | 33.125 | 17.966 | 0.0896 |
| 4 | 2.1530 | 47.55 | 671.532 | 35.615 | 13.681 | 0.0388 |
| 5 | 2.5573 | 49.76 | 819.574 | 15.505 | 15.548 | 0.0359 |

Pattern 2. VASP's last line for each group, forward and then reversed:

```
   1 F= -.19036751E+04 E0= -.19035852E+04  d E =-.179754E+00
   1 F= -.19036637E+04 E0= -.19035729E+04  d E =-.181629E+00
   1 F= -.19036546E+04 E0= -.19035630E+04  d E =-.183276E+00
   1 F= -.19036742E+04 E0= -.19035850E+04  d E =-.178337E+00
   1 F= -.19036607E+04 E0= -.19035702E+04  d E =-.180859E+00
   1 F= -.19036414E+04 E0= -.19035511E+04  d E =-.180667E+00
   1 F= -.19036196E+04 E0= -.19035284E+04  d E =-.182217E+00
   1 F= -.19036696E+04 E0= -.19035799E+04  d E =-.179466E+00
   1 F= -.19036450E+04 E0= -.19035539E+04  d E =-.182147E+00
   1 F= -.19036668E+04 E0= -.19035773E+04  d E =-.178871E+00
```

| Group | A² (meV) | DFT's work (meV) | S (meV²/eV²) | D (meV²) | Mean square (meV²) | Its λ |
| --- | --- | --- | --- | --- | --- | --- |
| 1 | 0.1925 | 2.44 | 213.983 | 9.128 | 4.268 | 0.1196 |
| 2 | 0.4231 | 12.28 | 378.798 | 14.701 | 7.496 | 0.1188 |
| 3 | 1.1899 | 39.40 | 844.588 | 12.212 | 15.868 | 0.0884 |
| 4 | 2.2657 | 52.74 | 791.341 | 27.359 | 15.522 | 0.0419 |
| 5 | 1.5038 | 29.84 | 505.806 | 12.396 | 9.712 | 0.0381 |

Pattern 3. VASP's last line for each group, forward and then reversed:

```
   1 F= -.19036746E+04 E0= -.19035840E+04  d E =-.181142E+00
   1 F= -.19036631E+04 E0= -.19035729E+04  d E =-.180301E+00
   1 F= -.19036708E+04 E0= -.19035810E+04  d E =-.179546E+00
   1 F= -.19036565E+04 E0= -.19035654E+04  d E =-.182077E+00
   1 F= -.19036429E+04 E0= -.19035526E+04  d E =-.180450E+00
   1 F= -.19036630E+04 E0= -.19035725E+04  d E =-.181012E+00
   1 F= -.19036411E+04 E0= -.19035507E+04  d E =-.180763E+00
   1 F= -.19036472E+04 E0= -.19035571E+04  d E =-.180276E+00
   1 F= -.19036433E+04 E0= -.19035529E+04  d E =-.180920E+00
   1 F= -.19036448E+04 E0= -.19035547E+04  d E =-.180366E+00
```

| Group | A² (meV) | DFT's work (meV) | S (meV²/eV²) | D (meV²) | Mean square (meV²) | Its λ |
| --- | --- | --- | --- | --- | --- | --- |
| 1 | 0.1293 | 3.77 | 393.634 | 6.286 | 7.420 | 0.3095 |
| 2 | 0.4484 | 13.99 | 773.629 | 9.159 | 14.451 | 0.2162 |
| 3 | 1.0363 | 35.25 | 975.838 | 17.433 | 18.470 | 0.1181 |
| 4 | 2.4871 | 53.51 | 896.841 | 6.349 | 16.578 | 0.0407 |
| 5 | 2.6590 | 53.26 | 574.413 | 11.028 | 10.904 | 0.0242 |

Here N = 1 × 6.4876 = 6.4876 per eV, which is kept at every width. Averaged over the patterns:

| Group | r | Frequency times √r (THz) | λ at 0.05 eV | λ at 0.1 eV | λ at 0.15 eV | λ at 0.2 eV | λ at 0.3 eV |
| --- | --- | --- | --- | --- | --- | --- | --- |
| 1 | 1.202 | 0.51 | 0.1033 | 0.1582 | 0.1978 | 0.2211 | 0.2538 |
| 2 | 0.967 | 1.03 | 0.0888 | 0.1182 | 0.1479 | 0.1705 | 0.2034 |
| 3 | 0.979 | 1.76 | 0.0539 | 0.0781 | 0.0987 | 0.1144 | 0.1418 |
| 4 | 1.062 | 2.98 | 0.0425 | 0.0349 | 0.0405 | 0.0457 | 0.0524 |
| 5 | 1.099 | 8.99 | 0.0386 | 0.0378 | 0.0328 | 0.0283 | 0.0230 |
| Sum |  |  | 0.3272 | 0.4272 | 0.5176 | 0.5800 | 0.6744 |

### The coupling and the temperature

| Gaussians' width (eV) | States per eV and atom at the Fermi level | λ in 40 atoms, at a fixed density of states |
| --- | --- | --- |
| 0.05 | 0.3244 | 0.327 |
| 0.1 | 0.3296 | 0.427 |
| 0.15 | 0.3273 | 0.518 |
| 0.2 | 0.3268 | 0.580 |
| 0.3 | 0.3376 | 0.674 |

The main supercell's patterns give 0.437, 0.407 and 0.709 at 0.15 eV, and their mean is λ = 0.518. Each group's standard deviation over the patterns, as a share of its mean, is 0.50, 0.40, 0.17, 0.04 and 0.23. Times its part of λ and over √3, these give 0.0573, 0.0342, 0.0097, 0.0009 and 0.0043, which in quadrature are the sampling error. The other errors are the average's largest change over the widths at which its mesh keeps half its density of states, and the density of states' error, given above:

| Sampling | Difference from the smaller cell, its sampling included | Gaussians' width in the average | In the density of states | In quadrature |
| --- | --- | --- | --- | --- |
| 0.068 | not tested | 0.190 | 0.030 | 0.204 |

At 47.99 K for each THz the groups' frequencies are 25, 49, 85, 143 and 431 K. Weighted by their parts of λ, their logarithmic mean is ω_log = 52 K and their root mean square is ω₂ = 125 K.

Allen and Dynes's formula is Tc = f₁ f₂ (ω_log/1.2) exp[−1.04 (1 + λ)/(λ − μ* (1 + 0.62 λ))], with f₁ = [1 + (λ/(2.46 (1 + 3.8 μ*)))^(3/2)]^(1/3) and f₂ = 1 + (ω₂/ω_log − 1) λ²/(λ² + (1.82 (1 + 6.3 μ*) ω₂/ω_log)²). It is zero where the denominator isn't positive. For μ* = 0.1 the denominator is 0.386, f₁ = 1.019 and f₂ = 1.007. In K, at λ and at the two ends of its bar:

| Coulomb repulsion μ*, a setting | At λ = 0.52 | At λ = 0.31 | At λ = 0.72 |
| --- | --- | --- | --- |
| 0 | 2.2 | 0.57 | 4.0 |
| 0.1 | 0.75 | 0.04 | 2.1 |
| 0.13 | 0.47 | under 0.01 | 1.6 |
| 0.16 | 0.26 | under 0.01 | 1.2 |

The electrons' heat capacity is γT, with γ = (π²k²/3) × 0.3244 per eV and atom × (1 + λ) = 1.160 mJ/K² for a mole of atoms.

The density's relative error, 0.058, moves both factors, and λ's other errors come to 0.202, so γ's bar is 0.765 × √(0.202² + [0.058 × (1 + 2λ)]²) = 0.179 mJ/K².

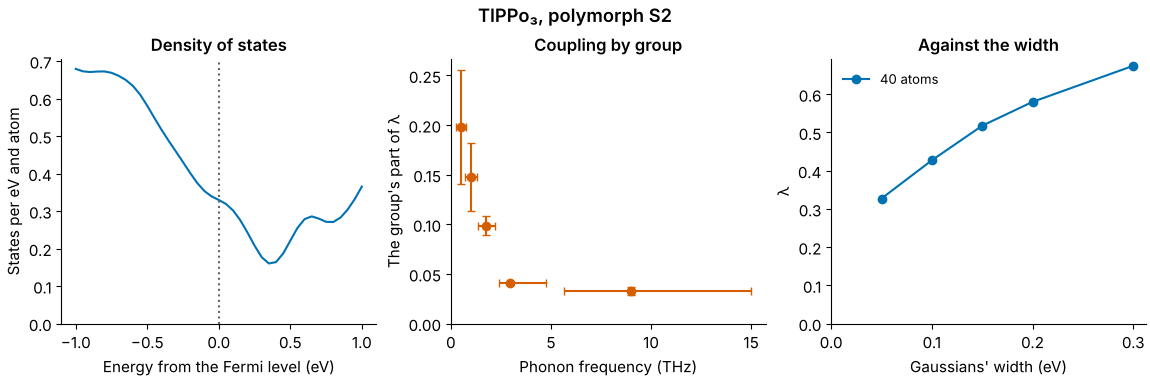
The density of states of both spins, with Gaussians of 0.1 eV (left). Each group of phonons' part of the coupling λ in the main supercell, with its range of frequencies and its sampling error (middle). The whole of λ against the width of the Gaussians that stand for the Fermi surface, at a fixed density of states (right).

### Limits

The strongest group's part scatters by 50% between patterns, pooled over the 3 patterns of the supercell. The main supercell's 3 can't average that out. So λ may be well off in either direction.

λ changes by over a quarter among the Gaussians' widths that were tried, on a mesh of 8 wave vectors. Its bar holds that change, and no finer mesh was tried.

The supercell is the primitive cell, so only the phonons at Γ are sampled, and no acoustic ones. No bar covers that, and it may be the largest error.

The Coulomb repulsion μ* wasn't calculated, so the temperature is given for several settings, and always with the same mean phonon.

Every mode takes its group's mean correction to the stiffness, though the coupling itself softens the modes that couple most. Using the mean therefore tends to underestimate λ, which no bar covers.

The theory is isotropic and harmonic. Spin polarisation, spin fluctuations and spin–orbit coupling are left out, and no bar covers those or the functional's error.

Relaxed in PET-MAD the atoms moved by up to 0.32 Å, so its curvatures were taken at DFT's positions.

### Wall time and hardware

Phonons by finite displacements in PET-MAD, supercells of 40 atoms: 47 s of wall time on 16 virtual x86-64 CPUs (AMD EPYC), loading included
VASP, r²SCAN+rVV10, 40 atoms on 48 wave vectors: 7599 s of wall time on 60 virtual x86-64 CPUs
VASP, r²SCAN+rVV10, displaced supercell of 40 atoms on 8 wave vectors: a median of 660 s of wall time each over 30 runs, on 60 virtual x86-64 CPUs
